# The melt: density, structure and diffusion: Rb2Sr2AsN, polymorph F1

The nominal charges in Rb2Sr2AsN are Rb +1, Sr +2, As -3 and N -3.

Classical molecular dynamics of the melt in a learned interatomic potential, with diffusion from mean squared displacements and viscosity from the Green–Kubo relation. A melt has no memory of a polymorph, so this holds for the composition. The box holds 288 atoms for 82 ps, so the melt cannot part into two liquids or lose a gas as a real one might, and diffusion in so small a box is somewhat too slow. The nuclei are classical, and the potential has no explicit electrons.

A box of 288 atoms was melted at 1800 K and drawn out into a cube. Copies were run at 1.05, 1.2 and 1.35 times 900 K, a working value that was set from the runs on polymorph F1 and is not a melting point. Each settled for 12 ps and was measured for 20 ps at zero pressure, and then ran for 50 ps at its mean volume with a weak thermostat. The time step was 2 fs.

A run is left out if it swelled to over 2.5 times the volume of the crystal at rest, as when something boils off, or if its volume drifted steadily by over 6% from the first three tenths of the measured stretch to the last three. So is any run hotter than one that swelled.

| T (K) | Volume over the crystal's | Drift (%) | Kept |
| --- | --- | --- | --- |
| 940 | 1.48 ± 0.01 | -0.1 | yes |
| 1080 | 1.66 ± 0.07 | 10.7 | no |
| 1220 | 1.63 ± 0.06 | 9.1 | no |

## Density and heat capacity

The enthalpy is measured from the crystal at rest, whose volume is 39.97 Å³ per atom. Errors are from five blocks, and are doubled, since a melt's blocks are correlated. The density is 1.66054 × 72.517/V, where 72.517 is the mean atomic mass.

| T set (K) | T found (K) | Enthalpy (meV/atom) | V (Å³/atom) | Density (g/cm³) |
| --- | --- | --- | --- | --- |
| 940 | 945 | 314.0 ± 3.4 | 59.00 ± 0.12 | 2.041 ± 0.004 |

A melt that is still settling, or boiling, shows a drift. These are successive tenths of each measured stretch, as the enthalpy and V.

| Tenth | 940 K |
| --- | --- |
| 1 | 308.9, 58.63 |
| 2 | 321.6, 59.45 |
| 3 | 317.5, 59.19 |
| 4 | 321.5, 58.87 |
| 5 | 309.4, 59.37 |
| 6 | 308.3, 58.72 |
| 7 | 310.1, 58.65 |
| 8 | 315.6, 58.88 |
| 9 | 312.6, 58.59 |
| 10 | 314.6, 59.66 |

## Structure

g(r) is the density of one element's atoms at a distance r from another's, over their mean density. It was gathered in steps of 0.05 Å, and is printed in steps of 0.1 Å from the first that isn't empty.

At 940 K:

| r (Å) | N–N | N–As | N–Rb | N–Sr | As–As | As–Rb | As–Sr | Rb–Rb | Rb–Sr | Sr–Sr |
| --- | --- | --- | --- | --- | --- | --- | --- | --- | --- | --- |
| 1.05 | 60.64 | 0 | 0 | 0 | 0 | 0 | 0 | 0 | 0 | 0 |
| 1.15 | 54.94 | 0 | 0 | 0 | 0 | 0 | 0 | 0 | 0 | 0 |
| 1.25 | 0.62 | 0 | 0 | 0 | 0 | 0 | 0 | 0 | 0 | 0 |
| 1.35 | 0.05 | 0 | 0 | 0 | 0 | 0 | 0 | 0 | 0 | 0 |
| 1.45 | 0 | 0 | 0 | 0 | 0 | 0 | 0 | 0 | 0 | 0 |
| 1.55 | 0 | 0 | 0 | 0 | 0 | 0 | 0 | 0 | 0 | 0 |
| 1.65 | 0 | 0 | 0 | 0 | 0 | 0 | 0 | 0 | 0 | 0 |
| 1.75 | 0 | 0 | 0 | 0 | 0 | 0 | 0 | 0 | 0 | 0 |
| 1.85 | 0 | 0.01 | 0 | 0 | 0 | 0 | 0 | 0 | 0 | 0 |
| 1.95 | 0 | 0.11 | 0 | 0 | 0 | 0 | 0 | 0 | 0 | 0 |
| 2.05 | 0 | 0.06 | 0 | 0.01 | 0 | 0 | 0 | 0 | 0 | 0 |
| 2.15 | 0 | 0.03 | 0 | 0.36 | 0 | 0 | 0 | 0 | 0 | 0 |
| 2.25 | 0 | 0 | 0 | 2.77 | 0 | 0 | 0 | 0 | 0 | 0 |
| 2.35 | 0 | 0 | 0 | 8.32 | 0 | 0 | 0 | 0 | 0 | 0 |
| 2.45 | 0.03 | 0 | 0 | 12.10 | 0 | 0 | 0 | 0 | 0 | 0 |
| 2.55 | 0.09 | 0 | 0 | 11.38 | 0 | 0 | 0 | 0 | 0 | 0 |
| 2.65 | 0.12 | 0 | 0.02 | 8.64 | 0 | 0 | 0.11 | 0 | 0 | 0 |
| 2.75 | 0.28 | 0 | 0.04 | 5.78 | 0 | 0.01 | 0.83 | 0 | 0 | 0 |
| 2.85 | 0.40 | 0 | 0.10 | 3.58 | 0 | 0.04 | 3.35 | 0 | 0 | 0.01 |
| 2.95 | 0.49 | 0.01 | 0.19 | 2.18 | 0 | 0.22 | 6.94 | 0.01 | 0 | 0.07 |
| 3.05 | 0.66 | 0 | 0.20 | 1.30 | 0 | 0.59 | 10.61 | 0 | 0.01 | 0.40 |
| 3.15 | 0.95 | 0 | 0.20 | 0.79 | 0 | 1.18 | 11.65 | 0.02 | 0.02 | 1.08 |
| 3.25 | 1.54 | 0 | 0.22 | 0.58 | 0 | 1.87 | 10.15 | 0.06 | 0.06 | 2.33 |
| 3.35 | 2.04 | 0.02 | 0.29 | 0.43 | 0 | 2.17 | 8.08 | 0.12 | 0.10 | 3.92 |
| 3.45 | 2.61 | 0.07 | 0.32 | 0.37 | 0 | 2.38 | 6.10 | 0.21 | 0.19 | 5.49 |
| 3.55 | 2.83 | 0.16 | 0.37 | 0.26 | 0.01 | 2.18 | 4.32 | 0.26 | 0.27 | 6.65 |
| 3.65 | 2.70 | 0.52 | 0.45 | 0.25 | 0 | 1.97 | 3.07 | 0.44 | 0.45 | 7.12 |
| 3.75 | 2.42 | 0.95 | 0.39 | 0.26 | 0.01 | 1.65 | 2.27 | 0.64 | 0.55 | 6.92 |
| 3.85 | 2.28 | 1.83 | 0.48 | 0.21 | 0.05 | 1.35 | 1.72 | 0.84 | 0.65 | 6.33 |
| 3.95 | 2.22 | 2.90 | 0.47 | 0.23 | 0.10 | 1.04 | 1.32 | 0.94 | 0.80 | 5.49 |
| 4.05 | 1.93 | 3.88 | 0.52 | 0.23 | 0.18 | 0.89 | 1.09 | 1.32 | 0.88 | 4.70 |
| 4.15 | 1.95 | 4.50 | 0.55 | 0.26 | 0.38 | 0.75 | 0.89 | 1.39 | 0.91 | 3.78 |
| 4.25 | 1.44 | 4.88 | 0.55 | 0.29 | 0.78 | 0.69 | 0.79 | 1.51 | 0.97 | 3.09 |
| 4.35 | 1.34 | 4.57 | 0.59 | 0.37 | 1.29 | 0.61 | 0.67 | 1.68 | 1.02 | 2.55 |
| 4.45 | 1.43 | 4.04 | 0.59 | 0.43 | 1.94 | 0.50 | 0.66 | 1.85 | 0.94 | 2.19 |
| 4.55 | 1.37 | 3.24 | 0.59 | 0.46 | 2.45 | 0.48 | 0.64 | 1.96 | 0.90 | 1.92 |
| 4.65 | 1.30 | 2.77 | 0.69 | 0.55 | 3.14 | 0.45 | 0.65 | 1.96 | 0.85 | 1.70 |
| 4.75 | 1.27 | 2.19 | 0.64 | 0.73 | 3.94 | 0.37 | 0.62 | 1.91 | 0.80 | 1.66 |
| 4.85 | 1.35 | 1.67 | 0.68 | 0.97 | 3.89 | 0.34 | 0.69 | 1.96 | 0.75 | 1.72 |
| 4.95 | 1.32 | 1.32 | 0.69 | 1.24 | 4.14 | 0.37 | 0.72 | 1.88 | 0.73 | 1.76 |
| 5.05 | 1.21 | 1.22 | 0.76 | 1.51 | 4.35 | 0.35 | 0.74 | 1.74 | 0.66 | 1.83 |
| 5.15 | 1.27 | 1.09 | 0.78 | 1.66 | 3.95 | 0.39 | 0.88 | 1.74 | 0.62 | 1.85 |
| 5.25 | 1.19 | 0.96 | 0.81 | 1.89 | 3.79 | 0.38 | 1.06 | 1.60 | 0.60 | 1.77 |
| 5.35 | 1.22 | 0.97 | 0.87 | 1.92 | 3.55 | 0.37 | 1.20 | 1.52 | 0.54 | 1.72 |
| 5.45 | 1.07 | 0.94 | 0.94 | 1.92 | 3.20 | 0.42 | 1.43 | 1.44 | 0.57 | 1.66 |
| 5.55 | 1.00 | 0.99 | 0.99 | 1.98 | 2.86 | 0.45 | 1.73 | 1.32 | 0.56 | 1.71 |
| 5.65 | 0.95 | 0.98 | 1.01 | 1.83 | 2.80 | 0.42 | 2.10 | 1.25 | 0.58 | 1.83 |
| 5.75 | 0.79 | 1.04 | 1.03 | 1.72 | 2.45 | 0.49 | 2.44 | 1.12 | 0.57 | 1.86 |
| 5.85 | 0.77 | 1.07 | 1.02 | 1.75 | 2.19 | 0.54 | 2.73 | 1.12 | 0.62 | 1.99 |
| 5.95 | 0.76 | 0.95 | 1.05 | 1.57 | 2.04 | 0.55 | 2.97 | 1.05 | 0.70 | 2.03 |

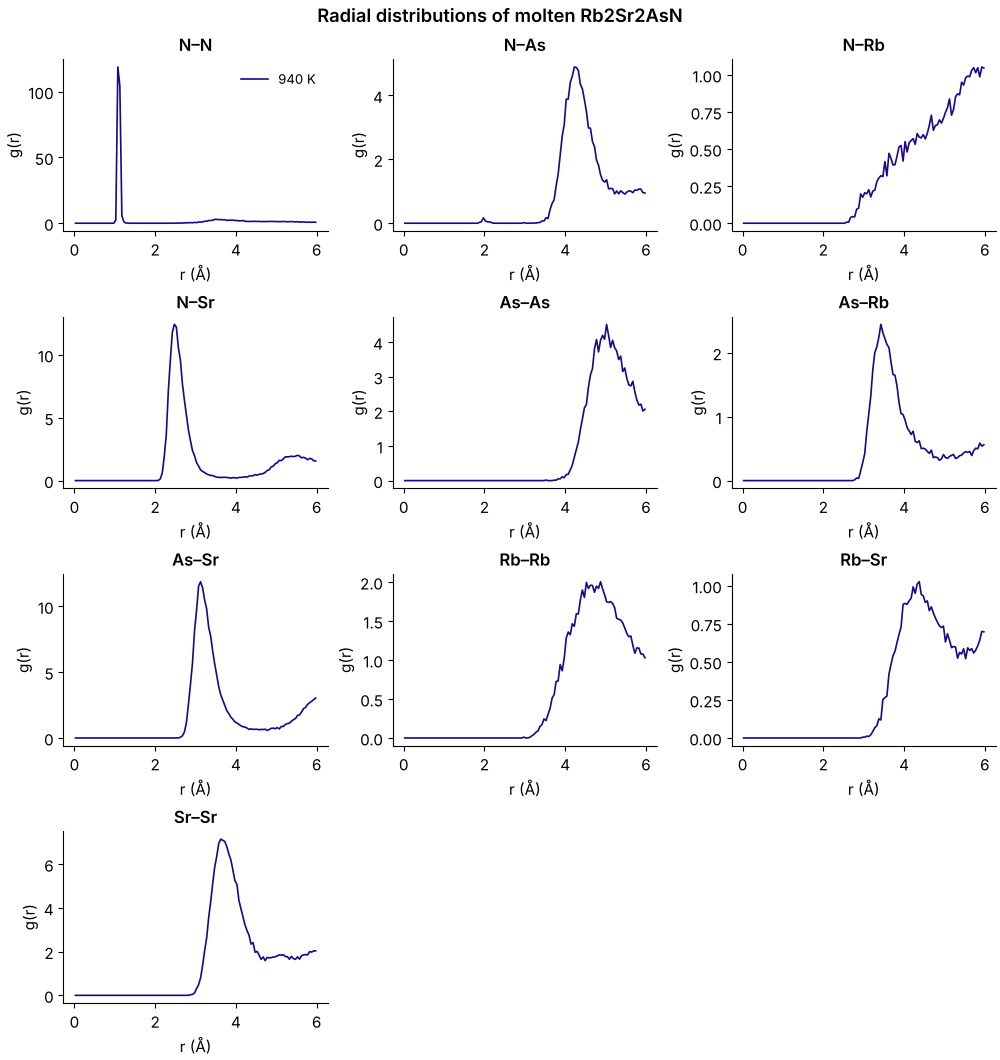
The radial distribution of each pair of elements in molten Rb2Sr2AsN, at 940 K.

The number of neighbours is the integral of 4πr²ρ g(r) out to the minimum after the first peak, on the finer steps. A peak under 0.8 doesn't count, and a pair is left out unless g(r), smoothed, then falls to under 1 and under 0.6 of the peak within the range gathered.

| T (K) | Pair | Peak (Å) | Height | Minimum (Å) | Of the second round the first | Of the first round the second |
| --- | --- | --- | --- | --- | --- | --- |
| 940 | N–N | 1.07 | 118.8 | 1.50 | 0.50 | 0.50 |
| 940 | N–As | 4.23 | 4.9 | 5.50 | 3.13 | 3.13 |
| 940 | N–Sr | 2.48 | 12.4 | 3.95 | 2.92 | 1.46 |
| 940 | As–Rb | 3.43 | 2.4 | 4.90 | 2.15 | 1.07 |
| 940 | As–Sr | 3.12 | 11.9 | 4.80 | 6.16 | 3.08 |
| 940 | Rb–Sr | 4.38 | 1.0 | 5.45 | 2.08 | 2.08 |

The same integral, out to about a covalent bond's length, shows bonds between elements that were given negative nominal charges, which those charges don't allow for. The crystal's are counted for as many atoms.

| T (K) | Pair | Within (Å) | Bonds in the box |
| --- | --- | --- | --- |
| crystal at rest | N–N | 1.60 | 12.0 |
| 940 | N–N | 1.60 | 12.0 |

## Diffusion

The mean squared displacement of N, in Å²:

| Time (ps) | 940 K |
| --- | --- |
| 0.1 | 0.71 |
| 0.2 | 2.02 |
| 0.3 | 3.56 |
| 0.4 | 5.37 |
| 0.7 | 11.18 |
| 1.2 | 20.00 |
| 1.9 | 30.51 |
| 3.1 | 46.08 |
| 5.0 | 70.79 |
| 7.5 | 100.58 |
| 10.0 | 131.40 |
| 12.5 | 153.97 |
| 15.0 | 180.65 |
| 17.5 | 213.61 |
| 20.0 | 254.85 |

The mean squared displacement of As, in Å²:

| Time (ps) | 940 K |
| --- | --- |
| 0.1 | 0.22 |
| 0.2 | 0.41 |
| 0.3 | 0.50 |
| 0.4 | 0.57 |
| 0.7 | 0.71 |
| 1.2 | 0.86 |
| 1.9 | 0.97 |
| 3.1 | 1.15 |
| 5.0 | 1.43 |
| 7.5 | 1.74 |
| 10.0 | 2.04 |
| 12.5 | 2.29 |
| 15.0 | 2.32 |
| 17.5 | 2.57 |
| 20.0 | 2.75 |

The mean squared displacement of Rb, in Å²:

| Time (ps) | 940 K |
| --- | --- |
| 0.1 | 0.26 |
| 0.2 | 0.93 |
| 0.3 | 1.77 |
| 0.4 | 2.63 |
| 0.7 | 5.10 |
| 1.2 | 9.06 |
| 1.9 | 14.44 |
| 3.1 | 23.63 |
| 5.0 | 38.50 |
| 7.5 | 57.02 |
| 10.0 | 75.07 |
| 12.5 | 93.20 |
| 15.0 | 110.96 |
| 17.5 | 128.14 |
| 20.0 | 145.17 |

The mean squared displacement of Sr, in Å²:

| Time (ps) | 940 K |
| --- | --- |
| 0.1 | 0.18 |
| 0.2 | 0.34 |
| 0.3 | 0.41 |
| 0.4 | 0.47 |
| 0.7 | 0.60 |
| 1.2 | 0.74 |
| 1.9 | 0.86 |
| 3.1 | 1.02 |
| 5.0 | 1.35 |
| 7.5 | 1.71 |
| 10.0 | 2.09 |
| 12.5 | 2.32 |
| 15.0 | 2.47 |
| 17.5 | 2.69 |
| 20.0 | 2.85 |

D is a sixth of the slope between a tenth and four tenths of the run, with an error from resampling the atoms. The table has it in 10⁻⁵ cm²/s, which is a tenth of an Å²/ps.

| Element | 940 K |
| --- | --- |
| N | 19.70 ± 4.10 |
| As | under 0.14 ± 0.02 |
| Rb | 11.86 ± 1.06 |
| Sr | under 0.16 ± 0.02 |

At 940 K some element had moved under 2 Å by the end of that stretch. The melt is then too thick, or too near a glass, for a viscosity from a run this short, and the small values of D are upper limits.

## Viscosity

The viscosity is V/kT times the integral of a shear stress's correlation with itself. Five independent shear stresses were followed, each in two halves of the run, and the error is the standard error of those ten. The table has the integral in mPa s against its upper limit.

| Limit (ps) | 940 K |
| --- | --- |
| 0.2 | 1.08 ± 0.15 |
| 0.4 | 1.60 ± 0.34 |
| 0.6 | 2.07 ± 0.54 |
| 0.8 | 2.57 ± 0.73 |
| 1.0 | 3.06 ± 0.88 |
| 1.2 | 3.59 ± 1.04 |
| 1.4 | 4.08 ± 1.21 |
| 1.6 | 4.56 ± 1.38 |
| 1.8 | 5.09 ± 1.54 |
| 2.0 | 5.55 ± 1.70 |
| 2.2 | 6.04 ± 1.87 |
| 2.4 | 6.53 ± 2.03 |
| 2.6 | 7.00 ± 2.19 |
| 2.8 | 7.40 ± 2.36 |
| 3.0 | 7.82 ± 2.51 |
| 3.2 | 8.28 ± 2.64 |
| 3.4 | 8.75 ± 2.78 |
| 3.6 | 9.18 ± 2.92 |
| 3.8 | 9.60 ± 3.08 |
| 4.0 | 10.01 ± 3.23 |

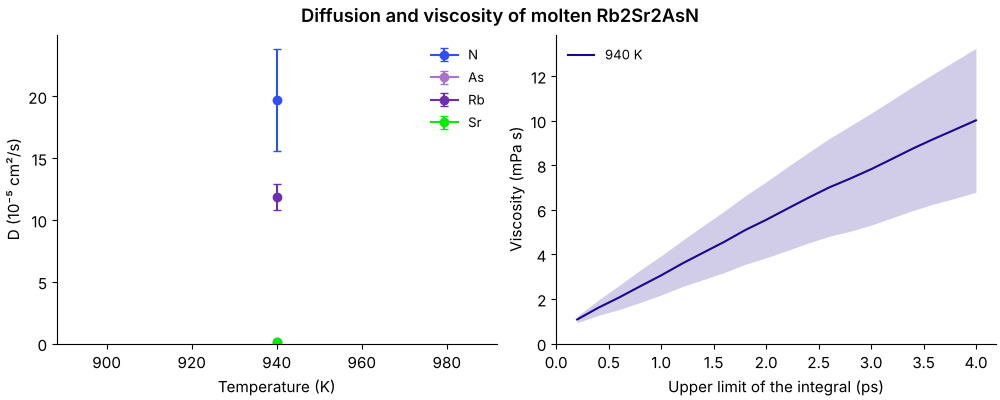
Each element's diffusion coefficient in molten Rb2Sr2AsN at the one temperature that was kept (left), and the Green–Kubo integral of its shear stress with its standard error (right). Its noise grows with the limit, so a viscosity is read from the first stretch that rises by under 15%, if there is one, and leaves out any later drift.

Noise grows with the limit, so the value taken is the mean over the first stretch, from 0.6, 1, 1.4 or 2 ps to twice that, in which the integral rises by under 15%. Half that stretch's change is added to its error in quadrature. Failing such a stretch the last is used, and gives only a lower limit if the rise is larger than the error. At 940 K it is not resolved.
